# The statistical mechanics of KRb3Ca6Au2F18

The nominal charges in KRb3Ca6Au2F18 are K +1, Rb +1, Ca +2, Au +1 and F -1. This works out the orderings within each of its polymorphs, which polymorph is lowest at each temperature, and whether it would split into other compounds. These energies come from a learned interatomic potential, not from DFT, and are for static structures at zero pressure. Heights are in meV per atom above the lowest state that the search found. A structure is given by its space group, its conventional cell in Å and degrees, and one atom of each site, with its Wyckoff position and fractional coordinates. Wave vectors and meshes refer to the primitive cell that was calculated, which isn't always the one printed. An atom's neighbours are those within 1.2 times the distance of its nearest, with each distance scaled by the two atoms' covalent radii, and any within the sum of those radii.

## Exchanges

The energy in eV to exchange two atoms and relax, from the cheapest to the dearest exchange tried:
In S2, in a cell of 60 atoms: K with Ca, 0.11 to 2.20; K with Rb, 0.00 to 0.06; K with Au, 0.55 to 1.70; Ca with Rb, 0.13 to 1.49; Ca with Au, 1.33 to 2.49; Rb with Au, 0.44 to 1.67.
In S18, in a cell of 60 atoms: K with Ca, 0.93 to 2.50; K with Rb, -0.05 to 0.07; K with Au, 0.33 to 1.83; Ca with Rb, 0.39 to 2.72; Ca with Au, 1.11 to 3.71; Rb with Au, 0.26 to 1.85.
In S26, in a cell of 60 atoms: K with Ca, 0.13 to 2.13; K with Rb, -0.02 to 0.06; K with Au, 0.30 to 2.08; Ca with Rb, 0.79 to 2.36; Ca with Au, 1.16 to 3.59; Rb with Au, 0.57 to 1.64.
In S31, in a cell of 60 atoms: K with Ca, 1.05 to 1.93; K with Rb, -0.02 to 0.07; K with Au, 0.30 to 1.82; Ca with Rb, 1.12 to 2.32; Ca with Au, 0.95 to 3.17; Rb with Au, 0.23 to 1.60.
In S36, in a cell of 60 atoms: K with Ca, 0.76 to 2.22; K with Rb, -0.07 to 0.05; K with Au, 0.22 to 1.85; Ca with Rb, -0.06 to 2.44; Ca with Au, 0.99 to 3.68; Rb with Au, 0.26 to 1.36.
In S37, in a cell of 60 atoms: K with Ca, 0.14 to 0.99; K with Rb, 0.04 to 0.12; K with Au, 1.05 to 1.86; Ca with Rb, 0.87 to 1.59; Ca with Au, 1.84 to 3.60; Rb with Au, 0.76 to 1.88.
In S77, in a cell of 60 atoms: K with Ca, 0.47 to 2.40; K with Rb, 0.02 to 0.09; K with Au, 0.12 to 1.75; Ca with Rb, 0.52 to 2.39; Ca with Au, 0.29 to 3.05; Rb with Au, 0.10 to 1.12.
In S2230, in a cell of 60 atoms: K with Ca, 1.04 to 1.21; K with Rb, -0.13 to -0.01; K with Au, 0.03 to 0.20; Ca with Rb, 0.47 to 1.85; Ca with Au, 0.32 to 1.33; Rb with Au, -0.44 to 0.25.

## Framework F1

Framework F1 was taken from state S2. In its cell of 60 atoms, K, Rb and Au share sites, which gives 13860 arrangements. With the shared sites taken as alike it has space group P1, and 1 symmetry operations map the cell on itself. 1560 distinct ones were relaxed. A lattice cluster expansion proposed most of them, by importance sampling, but every energy is the potential's own. In 1489 the atoms left the framework as they relaxed. Most random orderings don't keep this framework.

The lowest ordering of F1:
P1; a 3.549, b 12.223, c 22.434, α 90.0, β 90.0, γ 91.3
K 0.130 0.023 0.394
K 0.374 0.518 0.894
Rb 0.270 0.010 0.055
Rb 0.292 0.753 0.140
Rb 0.280 0.525 0.385
Rb 0.249 0.532 0.555
Rb 0.224 0.789 0.640
Rb 0.240 0.017 0.885
Ca 0.313 0.769 0.298
Ca 0.777 0.014 0.226
Ca 0.788 0.487 0.221
Ca 0.279 0.252 0.143
Ca 0.738 0.282 0.476
Ca 0.267 0.264 0.310
Ca 0.208 0.774 0.798
Ca 0.732 0.056 0.721
Ca 0.742 0.529 0.727
Ca 0.240 0.291 0.643
Ca 0.780 0.261 0.976
Ca 0.253 0.279 0.810
Au 0.646 0.789 0.473
Au 0.817 0.524 0.051
Au 0.694 0.019 0.551
Au 0.861 0.753 0.973
F 0.758 0.460 0.470
F 0.655 0.094 0.472
F 0.777 0.392 0.316
F 0.773 0.136 0.130
F 0.276 0.959 0.169
F 0.756 0.154 0.327
F 0.280 0.254 0.039
F 0.781 0.588 0.133
F 0.278 0.954 0.291
F 0.812 0.677 0.339
F 0.280 0.372 0.226
F 0.798 0.808 0.236
F 0.296 0.598 0.244
F 0.780 0.827 0.050
F 0.552 0.858 0.394
F 0.270 0.153 0.229
F 0.240 0.276 0.412
F 0.786 0.365 0.140
F 0.851 0.449 0.972
F 0.761 0.082 0.970
F 0.764 0.389 0.827
F 0.734 0.177 0.640
F 0.734 0.955 0.633
F 0.744 0.151 0.816
F 0.238 0.288 0.539
F 0.244 0.583 0.670
F 0.224 0.945 0.744
F 0.710 0.866 0.839
F 0.250 0.390 0.729
F 0.722 0.735 0.736
F 0.242 0.589 0.791
F 0.737 0.715 0.550
F 0.946 0.682 0.894
F 0.240 0.171 0.726
F 0.277 0.267 0.912
F 0.746 0.407 0.630
Rb has 7 or 8 F at 2.61–3.11 Å; K has 6 F at 2.52–2.84 Å; Ca has 6 to 8 F at 2.19–2.62 Å; Au has 2 F at 1.98–2.01 Å.
Volume 16.21 Å³/atom. Energy 0.0 meV/atom.

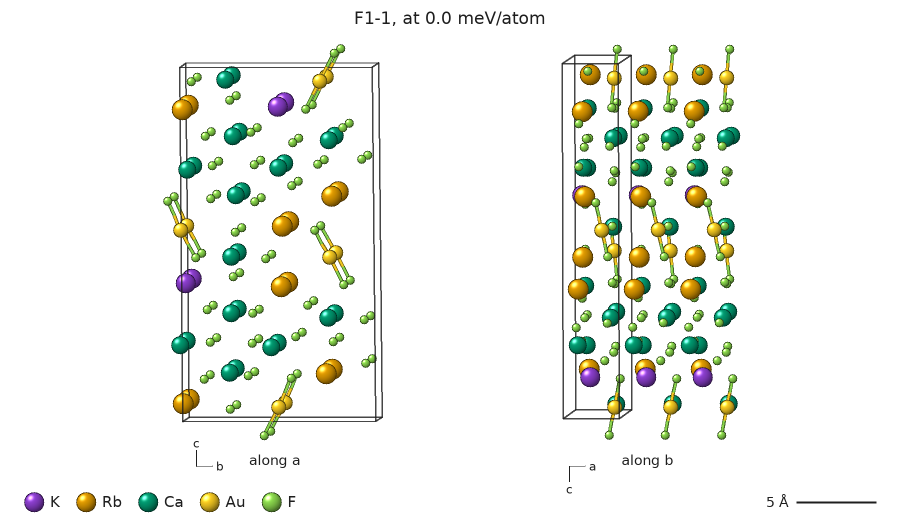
F1-1, at 0.0 meV/atom, seen along a (left) and along b (right), with its conventional cell outlined. The bonds of Rb, K and Ca are left out.

The special quasirandom structure of F1, relaxed:
P1; a 3.583, b 12.400, c 22.362, α 91.3, β 91.8, γ 90.6
K 0.212 0.073 0.570
K 0.223 0.025 0.881
Rb 0.212 0.991 0.052
Rb 0.857 0.738 0.460
Rb 0.162 0.741 0.138
Rb 0.202 0.033 0.400
Rb 0.274 0.515 0.381
Rb 0.050 0.704 0.971
Ca 0.259 0.762 0.299
Ca 0.728 0.001 0.224
Ca 0.729 0.474 0.224
Ca 0.219 0.234 0.145
Ca 0.729 0.288 0.483
Ca 0.227 0.259 0.313
Ca 0.207 0.795 0.786
Ca 0.711 0.070 0.727
Ca 0.639 0.564 0.710
Ca 0.206 0.308 0.652
Ca 0.729 0.242 0.977
Ca 0.226 0.286 0.817
Au 0.678 0.501 0.058
Au 0.976 0.533 0.558
Au 0.569 0.838 0.598
Au 0.600 0.539 0.863
F 0.800 0.475 0.476
F 0.712 0.110 0.488
F 0.741 0.386 0.319
F 0.714 0.120 0.135
F 0.216 0.946 0.168
F 0.725 0.159 0.336
F 0.233 0.231 0.042
F 0.657 0.573 0.139
F 0.240 0.948 0.289
F 0.775 0.666 0.343
F 0.229 0.361 0.229
F 0.737 0.797 0.238
F 0.237 0.582 0.249
F 0.604 0.802 0.044
F 0.342 0.828 0.394
F 0.220 0.143 0.234
F 0.226 0.292 0.418
F 0.722 0.347 0.144
F 0.710 0.425 0.980
F 0.721 0.064 0.965
F 0.737 0.384 0.851
F 0.702 0.188 0.639
F 0.745 0.972 0.641
F 0.722 0.164 0.818
F 0.233 0.286 0.546
F 0.133 0.587 0.642
F 0.215 0.973 0.753
F 0.736 0.880 0.837
F 0.272 0.403 0.741
F 0.677 0.755 0.726
F 0.151 0.613 0.766
F 0.387 0.717 0.547
F 0.463 0.693 0.874
F 0.212 0.186 0.728
F 0.221 0.238 0.915
F 0.704 0.413 0.647
Rb has 4 to 8 F at 2.57–3.18 Å (uncounted ones from 3.22); K has 7 or 8 F at 2.58–2.91 Å; Ca has 6 to 8 F at 2.20–2.56 Å; Au has 2 F at 1.95–2.04 Å.
Volume 16.55 Å³/atom. Energy +44.0 meV/atom.

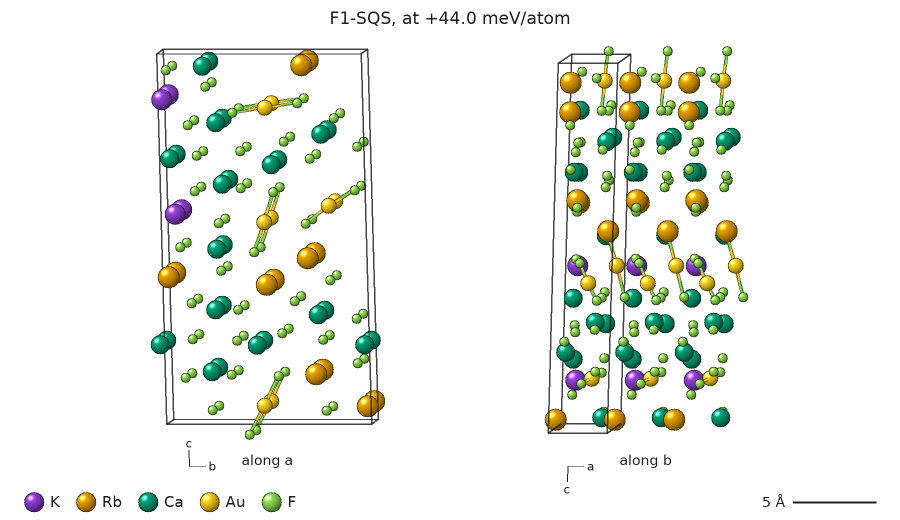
F1-SQS, at +44.0 meV/atom, seen along a (left) and along b (right), with its conventional cell outlined. The bonds of Rb, K and Ca are left out.

## Framework F2

Framework F2 was taken from state S37. In its cell of 60 atoms, K, Rb and Au share sites, which gives 13860 arrangements. With the shared sites taken as alike it has space group P1, and 2 symmetry operations map the cell on itself. 665 distinct ones were relaxed. A lattice cluster expansion proposed most of them, by importance sampling, but every energy is the potential's own. In 287 the atoms left the framework as they relaxed.

At 300 K, kT = 0.02585 eV. For F2, the 10 largest terms g exp(−ΔE/kT), with ΔE in eV for the cell of 60 atoms above its lowest ordering, and g the number of arrangements that an ordering stands for:
1 × exp(−0.0000/0.02585) = 1
2 × exp(−0.0358/0.02585) = 0.5004
2 × exp(−0.0536/0.02585) = 0.2517
2 × exp(−0.0538/0.02585) = 0.2494
2 × exp(−0.0643/0.02585) = 0.1662
1 × exp(−0.0725/0.02585) = 0.06045
2 × exp(−0.0962/0.02585) = 0.04845
2 × exp(−0.1004/0.02585) = 0.04118
1 × exp(−0.0982/0.02585) = 0.02244
2 × exp(−0.1174/0.02585) = 0.0213
The other 655 orderings add 0.03251.
Z = 2.394, so F = −kT ln Z = -0.0226 eV for the cell, or -0.38 meV/atom. The mean ΔE is 0.0326 eV, so S = ln Z + ⟨ΔE⟩/kT = 0.873 + 1.260 = 2.133 k for the cell, against ln 13860 = 9.537 k for a random arrangement.

At 900 K, kT = 0.07756 eV. For F2, the 10 largest terms g exp(−ΔE/kT), with ΔE in eV for the cell of 60 atoms above its lowest ordering, and g the number of arrangements that an ordering stands for:
2 × exp(−0.0358/0.07756) = 1.26
2 × exp(−0.0536/0.07756) = 1.002
1 × exp(−0.0000/0.07756) = 1
2 × exp(−0.0538/0.07756) = 0.9992
2 × exp(−0.0643/0.07756) = 0.8727
2 × exp(−0.0962/0.07756) = 0.5787
2 × exp(−0.1004/0.07756) = 0.5482
2 × exp(−0.1174/0.07756) = 0.4401
2 × exp(−0.1231/0.07756) = 0.4092
1 × exp(−0.0725/0.07756) = 0.3925
The other 655 orderings add 1.346.
Z = 8.849, so F = −kT ln Z = -0.1691 eV for the cell, or -2.82 meV/atom. The mean ΔE is 0.0747 eV, so S = ln Z + ⟨ΔE⟩/kT = 2.180 + 0.963 = 3.143 k for the cell, against ln 13860 = 9.537 k for a random arrangement.

For F2 against temperature: the mean energy and the free energy of the arrangements (meV/atom above the lowest state, without vibrations), their entropy and heat capacity (k per atom), the lowest ordering's share, and the Warren–Cowley parameters of nearest shared sites (K-Rb, K-Au, Rb-Au), which are negative where unlike neighbours are commoner than by chance. Where the atoms' sizes differ much, that shell can miss the longer bonds, and since the parameters are normalised by the overall composition they can then pass their usual bounds. An ordering's symmetry copies count as arrangements here. A random arrangement's entropy is 0.159 k per atom.
100 K: E +3.4, F +3.3, S 0.004, C 0.014, lowest 96%, α 0.56 0.07 0.17
200 K: E +3.6, F +3.2, S 0.023, C 0.035, lowest 66%, α 0.34 0.08 0.17
300 K: E +3.9, F +3.0, S 0.036, C 0.027, lowest 42%, α 0.16 0.10 0.16
450 K: E +4.2, F +2.4, S 0.044, C 0.017, lowest 25%, α 0.04 0.13 0.15
600 K: E +4.3, F +1.8, S 0.049, C 0.012, lowest 17%, α -0.01 0.14 0.15
750 K: E +4.5, F +1.2, S 0.051, C 0.009, lowest 14%, α -0.04 0.15 0.14
900 K: E +4.6, F +0.5, S 0.052, C 0.008, lowest 11%, α -0.05 0.16 0.14
1050 K: E +4.7, F -0.2, S 0.054, C 0.008, lowest 10%, α -0.06 0.16 0.14
1200 K: E +4.8, F -0.9, S 0.055, C 0.011, lowest 8.7%, α -0.06 0.17 0.14
1500 K: E +5.2, F -2.3, S 0.058, C 0.023, lowest 7.2%, α -0.06 0.17 0.14; 2.0% has left the framework; 1.2% rests on samples worth 22 independent ones
1800 K: E +6.0, F -3.9, S 0.064, C 0.041, lowest 6.1%, α -0.06 0.16 0.12; 3.8% has left the framework; 3.5% rests on samples worth 28 independent ones

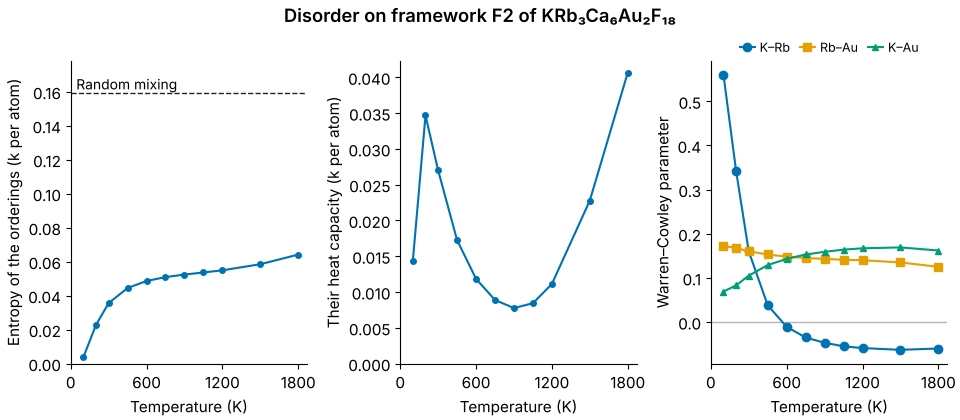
The orderings of framework F2 in equilibrium, without vibrations. Their entropy is 0.036 k per atom at 300 K and 0.052 at 900 K, against 0.159 for random mixing. A negative Warren–Cowley parameter means that unlike neighbours are commoner than by chance.

The lowest ordering of F2:
P1; a 3.575, b 11.336, c 12.013, α 88.9, β 89.2, γ 89.2
K 0.787 0.278 0.759
Rb 0.802 0.120 0.020
Rb 0.817 0.794 0.020
Rb 0.764 0.777 0.533
Ca 0.755 0.577 0.759
Ca 0.273 0.451 0.014
Ca 0.274 0.445 0.498
Ca 0.781 0.293 0.262
Ca 0.283 0.960 0.274
Ca 0.779 0.626 0.269
Au 0.482 0.951 0.794
Au 0.279 0.103 0.540
F 0.264 0.947 0.465
F 0.304 0.954 0.093
F 0.273 0.637 0.396
F 0.286 0.270 0.143
F 0.779 0.341 0.961
F 0.284 0.663 0.157
F 0.780 0.085 0.265
F 0.291 0.262 0.605
F 0.759 0.581 0.947
F 0.254 0.637 0.650
F 0.777 0.459 0.380
F 0.265 0.462 0.812
F 0.769 0.455 0.610
F 0.299 0.112 0.829
F 0.689 0.788 0.777
F 0.782 0.466 0.156
F 0.784 0.832 0.286
F 0.278 0.286 0.376
Rb has 6 or 8 F at 2.58–3.02 Å; K has 8 F at 2.54–2.85 Å; Ca has 6 to 8 F at 2.18–2.54 Å; Au has 2 F at 1.98–2.00 Å.
Volume 16.22 Å³/atom. Energy +3.3 meV/atom.

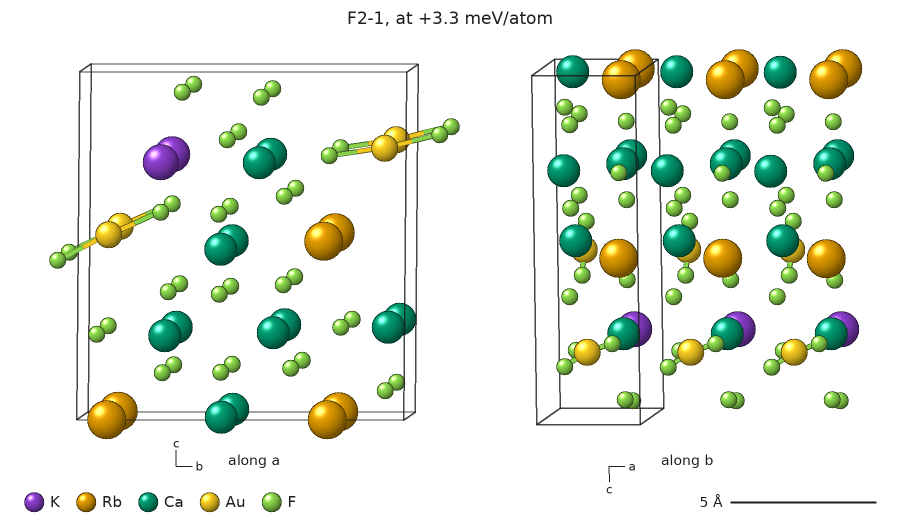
F2-1, at +3.3 meV/atom, seen along a (left) and along b (right), with its conventional cell outlined. The bonds of Rb, K and Ca are left out.

The special quasirandom structure of F2, relaxed:
P1; a 7.284, b 11.175, c 11.948, α 88.2, β 88.6, γ 89.3
K 0.909 0.876 0.493
K 0.835 0.723 0.232
Rb 0.357 0.880 0.996
Rb 0.190 0.094 0.196
Rb 0.405 0.230 0.480
Rb 0.868 0.878 0.987
Rb 0.423 0.887 0.456
Rb 0.900 0.217 0.473
Ca 0.414 0.397 0.241
Ca 0.135 0.540 0.965
Ca 0.153 0.572 0.504
Ca 0.398 0.726 0.742
Ca 0.142 0.062 0.729
Ca 0.405 0.389 0.731
Ca 0.908 0.404 0.234
Ca 0.649 0.533 0.978
Ca 0.659 0.535 0.478
Ca 0.889 0.723 0.743
Ca 0.641 0.038 0.721
Ca 0.898 0.387 0.727
Au 0.292 0.687 0.220
Au 0.547 0.199 0.987
Au 0.719 0.055 0.198
Au 0.972 0.219 0.978
F 0.151 0.043 0.543
F 0.095 0.069 0.922
F 0.153 0.387 0.605
F 0.140 0.732 0.859
F 0.382 0.642 0.063
F 0.150 0.377 0.838
F 0.374 0.930 0.754
F 0.184 0.731 0.373
F 0.473 0.359 0.048
F 0.147 0.316 0.326
F 0.421 0.570 0.619
F 0.165 0.463 0.142
F 0.382 0.503 0.402
F 0.084 0.879 0.159
F 0.467 0.205 0.263
F 0.396 0.550 0.851
F 0.399 0.181 0.715
F 0.144 0.741 0.619
F 0.660 0.046 0.537
F 0.612 0.045 0.912
F 0.654 0.371 0.605
F 0.636 0.731 0.867
F 0.894 0.637 0.041
F 0.650 0.379 0.838
F 0.909 0.929 0.747
F 0.678 0.724 0.420
F 0.881 0.380 0.032
F 0.676 0.374 0.365
F 0.881 0.569 0.613
F 0.657 0.511 0.175
F 0.938 0.535 0.378
F 0.597 0.902 0.167
F 0.862 0.201 0.232
F 0.895 0.548 0.839
F 0.887 0.180 0.713
F 0.647 0.801 0.647
Rb has 4 to 9 F at 2.53–3.16 Å (uncounted ones from 3.20); K has 6 F at 2.49–2.94 Å; Ca has 6 to 9 F at 2.19–2.54 Å; Au has 2 F at 1.99–2.05 Å.
Volume 16.20 Å³/atom. Energy +35.3 meV/atom.

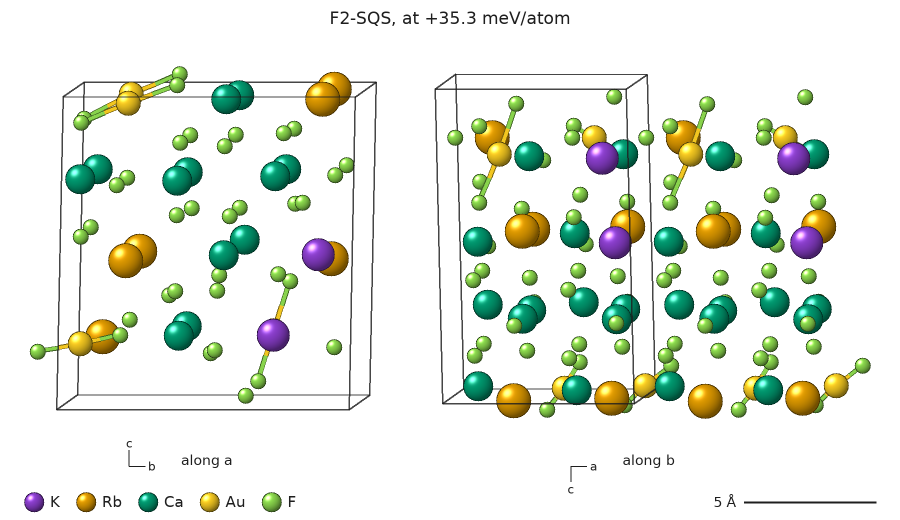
F2-SQS, at +35.3 meV/atom, seen along a (left) and along b (right), with its conventional cell outlined. The bonds of Rb, K and Ca are left out.

## Framework F3

Framework F3 was taken from state S77. In its cell of 60 atoms, K, Rb and Au share sites, which gives 13860 arrangements. With the shared sites taken as alike it has space group P1, and 1 symmetry operations map the cell on itself. 861 distinct ones were relaxed. A lattice cluster expansion proposed most of them, by importance sampling, but every energy is the potential's own. In 487 the atoms left the framework as they relaxed.

At 300 K, kT = 0.02585 eV. For F3, the 10 largest terms g exp(−ΔE/kT), with ΔE in eV for the cell of 60 atoms above its lowest ordering, and g the number of arrangements that an ordering stands for:
1 × exp(−0.0000/0.02585) = 1
1 × exp(−0.0244/0.02585) = 0.3897
1 × exp(−0.0365/0.02585) = 0.2439
1 × exp(−0.0389/0.02585) = 0.2217
1 × exp(−0.0428/0.02585) = 0.1907
1 × exp(−0.0429/0.02585) = 0.1902
1 × exp(−0.0476/0.02585) = 0.1587
1 × exp(−0.0506/0.02585) = 0.141
1 × exp(−0.0551/0.02585) = 0.1188
1 × exp(−0.0556/0.02585) = 0.1166
The other 851 orderings add 2.205.
Z = 4.977, so F = −kT ln Z = -0.0415 eV for the cell, or -0.69 meV/atom. The mean ΔE is 0.0536 eV, so S = ln Z + ⟨ΔE⟩/kT = 1.605 + 2.075 = 3.680 k for the cell, against ln 13860 = 9.537 k for a random arrangement.

At 900 K, kT = 0.07756 eV. For F3, the 10 largest terms g exp(−ΔE/kT), with ΔE in eV for the cell of 60 atoms above its lowest ordering, and g the number of arrangements that an ordering stands for:
1 × exp(−0.0000/0.07756) = 1
1 × exp(−0.0244/0.07756) = 0.7304
1 × exp(−0.0365/0.07756) = 0.6248
1 × exp(−0.0389/0.07756) = 0.6053
1 × exp(−0.0428/0.07756) = 0.5756
1 × exp(−0.0429/0.07756) = 0.5751
1 × exp(−0.0476/0.07756) = 0.5415
1 × exp(−0.0506/0.07756) = 0.5205
1 × exp(−0.0551/0.07756) = 0.4915
1 × exp(−0.0556/0.07756) = 0.4885
The other 851 orderings add 32.27.
Z = 38.42, so F = −kT ln Z = -0.2830 eV for the cell, or -4.72 meV/atom. The mean ΔE is 0.1141 eV, so S = ln Z + ⟨ΔE⟩/kT = 3.649 + 1.471 = 5.119 k for the cell, against ln 13860 = 9.537 k for a random arrangement.

The lowest ordering of F3:
P1; a 3.568, b 11.934, c 22.740, α 90.0, β 90.7, γ 91.6
K 0.059 0.021 0.398
K 0.223 0.786 0.638
Rb 0.257 0.994 0.056
Rb 0.387 0.538 0.060
Rb 0.269 0.521 0.387
Rb 0.244 0.532 0.554
Rb 0.252 0.013 0.887
Rb 0.344 0.513 0.894
Ca 0.290 0.770 0.309
Ca 0.757 0.014 0.235
Ca 0.787 0.494 0.225
Ca 0.263 0.253 0.141
Ca 0.724 0.278 0.477
Ca 0.267 0.262 0.307
Ca 0.227 0.779 0.787
Ca 0.736 0.046 0.718
Ca 0.742 0.528 0.722
Ca 0.237 0.285 0.641
Ca 0.783 0.261 0.976
Ca 0.260 0.273 0.807
Au 0.619 0.789 0.478
Au 0.101 0.770 0.157
Au 0.664 0.010 0.550
Au 0.903 0.766 0.962
F 0.749 0.459 0.470
F 0.597 0.090 0.473
F 0.776 0.388 0.314
F 0.754 0.133 0.131
F 0.248 0.933 0.173
F 0.759 0.150 0.319
F 0.285 0.257 0.040
F 0.924 0.608 0.146
F 0.267 0.965 0.297
F 0.797 0.679 0.351
F 0.273 0.372 0.223
F 0.773 0.822 0.256
F 0.298 0.592 0.260
F 0.702 0.808 0.038
F 0.497 0.860 0.401
F 0.261 0.148 0.225
F 0.223 0.268 0.410
F 0.769 0.378 0.135
F 0.845 0.448 0.981
F 0.762 0.076 0.974
F 0.773 0.384 0.825
F 0.729 0.170 0.638
F 0.732 0.941 0.629
F 0.750 0.145 0.814
F 0.228 0.285 0.538
F 0.240 0.583 0.666
F 0.228 0.934 0.728
F 0.728 0.883 0.822
F 0.253 0.386 0.727
F 0.731 0.732 0.728
F 0.244 0.589 0.786
F 0.736 0.716 0.554
F 0.116 0.725 0.886
F 0.244 0.164 0.724
F 0.278 0.261 0.911
F 0.743 0.403 0.629
Rb has 5 to 8 F at 2.60–3.17 Å; K has 7 or 8 F at 2.50–3.00 Å; Ca has 6 to 9 F at 2.16–2.77 Å; Au has 2 F at 1.96–2.03 Å.
Volume 16.13 Å³/atom. Energy +6.1 meV/atom.

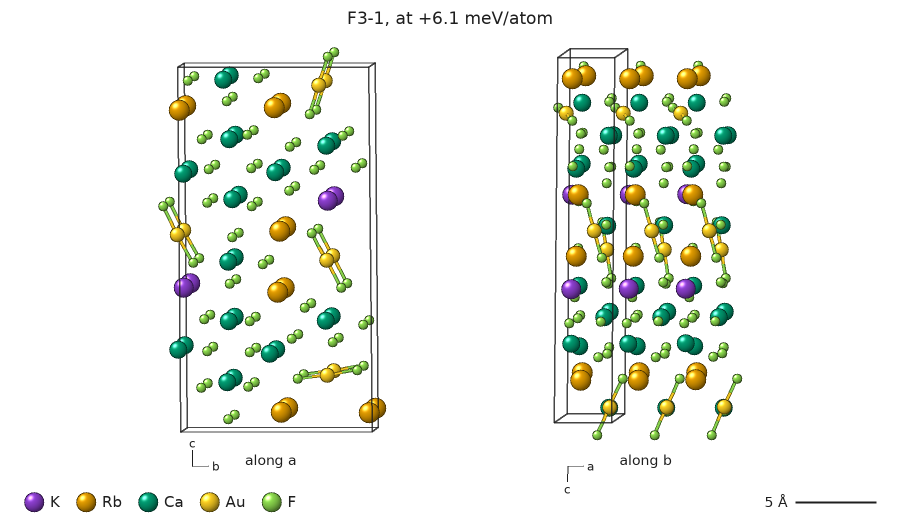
F3-1, at +6.1 meV/atom, seen along a (left) and along b (right), with its conventional cell outlined. The bonds of Rb, K and Ca are left out.

The special quasirandom structure of F3, relaxed:
P1; a 3.556, b 12.246, c 22.237, α 90.3, β 90.6, γ 90.3
K 0.823 0.756 0.862
K 0.789 0.049 0.608
Rb 0.848 0.532 0.940
Rb 0.774 0.536 0.614
Rb 0.777 0.035 0.439
Rb 0.814 0.776 0.037
Rb 0.786 0.528 0.440
Rb 0.775 0.777 0.356
Ca 0.749 0.777 0.703
Ca 0.265 0.029 0.774
Ca 0.277 0.499 0.776
Ca 0.774 0.264 0.860
Ca 0.279 0.284 0.525
Ca 0.772 0.273 0.693
Ca 0.797 0.761 0.196
Ca 0.262 0.025 0.271
Ca 0.279 0.504 0.268
Ca 0.776 0.281 0.359
Ca 0.305 0.270 0.028
Ca 0.775 0.258 0.192
Au 0.599 0.013 0.934
Au 0.476 0.779 0.528
Au 0.311 0.000 0.094
Au 0.589 0.514 0.108
F 0.278 0.465 0.529
F 0.282 0.102 0.529
F 0.274 0.395 0.685
F 0.268 0.151 0.862
F 0.741 0.966 0.850
F 0.270 0.157 0.680
F 0.803 0.274 0.964
F 0.326 0.604 0.853
F 0.763 0.965 0.716
F 0.246 0.693 0.660
F 0.776 0.379 0.778
F 0.259 0.826 0.768
F 0.775 0.600 0.745
F 0.310 0.727 0.956
F 0.669 0.847 0.603
F 0.768 0.158 0.774
F 0.780 0.280 0.591
F 0.279 0.380 0.871
F 0.389 0.452 0.029
F 0.420 0.078 0.015
F 0.273 0.371 0.183
F 0.275 0.175 0.380
F 0.271 0.943 0.361
F 0.274 0.144 0.189
F 0.776 0.292 0.463
F 0.785 0.571 0.320
F 0.754 0.911 0.259
F 0.198 0.926 0.170
F 0.777 0.373 0.272
F 0.289 0.711 0.254
F 0.768 0.566 0.191
F 0.297 0.711 0.452
F 0.307 0.734 0.129
F 0.769 0.146 0.282
F 0.806 0.247 0.088
F 0.280 0.402 0.367
Rb has 4 to 9 F at 2.60–3.21 Å; K has 7 F at 2.51–3.01 Å; Ca has 6 to 9 F at 2.14–2.64 Å (uncounted ones from 2.58); Au has 2 F at 1.96–2.07 Å.
Volume 16.14 Å³/atom. Energy +35.8 meV/atom.

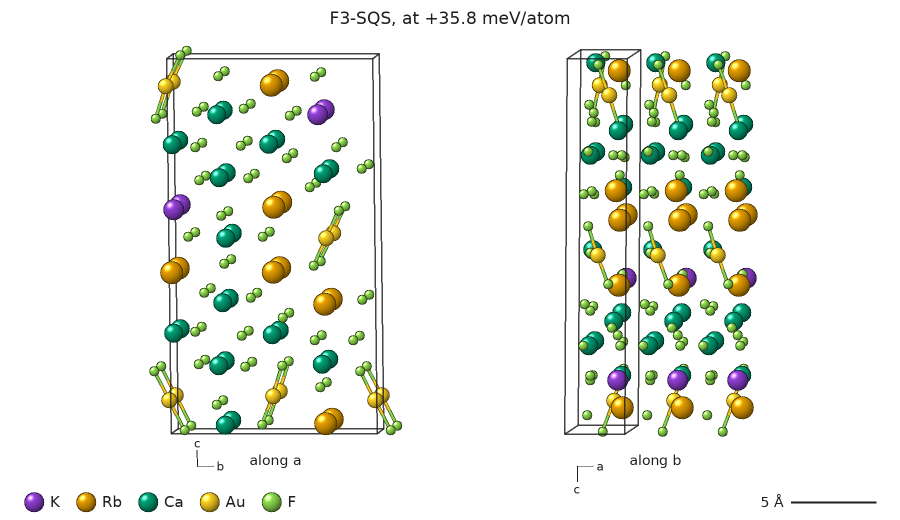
F3-SQS, at +35.8 meV/atom, seen along a (left) and along b (right), with its conventional cell outlined. The bonds of Rb, K and Ca are left out.

## Framework F4

Framework F4 was taken from state S2230. In its cell of 60 atoms, K, Rb and Au share sites, which gives 13860 arrangements. With the shared sites taken as alike it has space group P2/c, and 8 symmetry operations map the cell on itself. Symmetry leaves 1872 distinct ones, and all were relaxed. In 365 the atoms left the framework as they relaxed.

At 300 K, kT = 0.02585 eV. For F4, the 10 largest terms g exp(−ΔE/kT), with ΔE in eV for the cell of 60 atoms above its lowest ordering, and g the number of arrangements that an ordering stands for:
4 × exp(−0.0000/0.02585) = 4
8 × exp(−0.0184/0.02585) = 3.923
4 × exp(−0.0019/0.02585) = 3.722
8 × exp(−0.0265/0.02585) = 2.868
2 × exp(−0.0023/0.02585) = 1.831
2 × exp(−0.0026/0.02585) = 1.806
8 × exp(−0.0424/0.02585) = 1.55
8 × exp(−0.0490/0.02585) = 1.201
4 × exp(−0.0717/0.02585) = 0.2498
4 × exp(−0.0791/0.02585) = 0.1873
The other 1862 orderings add 0.3583.
Z = 21.7, so F = −kT ln Z = -0.0796 eV for the cell, or -1.33 meV/atom. The mean ΔE is 0.0159 eV, so S = ln Z + ⟨ΔE⟩/kT = 3.077 + 0.614 = 3.691 k for the cell, against ln 13860 = 9.537 k for a random arrangement.

The lowest ordering of F4:
P1; a 8.790, b 9.657, c 13.636, α 82.7, β 73.7, γ 64.4
K 0.598 0.496 0.325
K 0.736 0.504 0.008
Rb 0.846 0.000 0.331
Rb 0.987 0.999 0.002
Rb 0.346 0.000 0.331
Rb 0.094 0.497 0.330
Rb 0.487 0.999 0.002
Rb 0.239 0.502 0.003
Ca 0.942 0.757 0.829
Ca 0.299 0.745 0.167
Ca 0.539 0.253 0.166
Ca 0.179 0.248 0.830
Ca 0.391 0.242 0.504
Ca 0.154 0.751 0.503
Ca 0.443 0.757 0.829
Ca 0.794 0.746 0.167
Ca 0.034 0.254 0.166
Ca 0.681 0.248 0.830
Ca 0.890 0.242 0.504
Ca 0.653 0.751 0.504
Au 0.415 0.499 0.667
Au 0.666 0.999 0.667
Au 0.918 0.500 0.666
Au 0.167 0.999 0.667
F 0.421 0.731 0.488
F 0.191 0.738 0.850
F 0.533 0.775 0.166
F 0.640 0.267 0.480
F 0.414 0.265 0.846
F 0.801 0.224 0.167
F 0.294 0.002 0.868
F 0.541 0.997 0.465
F 0.290 0.495 0.563
F 0.457 0.500 0.166
F 0.666 0.000 0.167
F 0.071 0.842 0.669
F 0.591 0.287 0.996
F 0.443 0.283 0.337
F 0.044 0.504 0.770
F 0.249 0.709 0.337
F 0.262 0.157 0.664
F 0.390 0.716 0.997
F 0.919 0.734 0.487
F 0.693 0.731 0.854
F 0.050 0.737 0.168
F 0.142 0.261 0.483
F 0.912 0.269 0.845
F 0.283 0.262 0.165
F 0.793 0.002 0.868
F 0.040 0.997 0.465
F 0.793 0.495 0.562
F 0.876 0.499 0.167
F 0.167 0.999 0.167
F 0.574 0.840 0.669
F 0.085 0.289 0.996
F 0.942 0.283 0.337
F 0.540 0.504 0.771
F 0.741 0.711 0.337
F 0.760 0.159 0.664
F 0.890 0.717 0.997
Rb has 10 F at 2.80–3.35 Å (uncounted ones from 3.40); K has 10 F at 2.76–3.19 Å; Ca has 6 F at 2.17–2.38 Å; Au has 2 F at 2.03–2.04 Å.
Volume 16.70 Å³/atom. Energy +26.4 meV/atom.

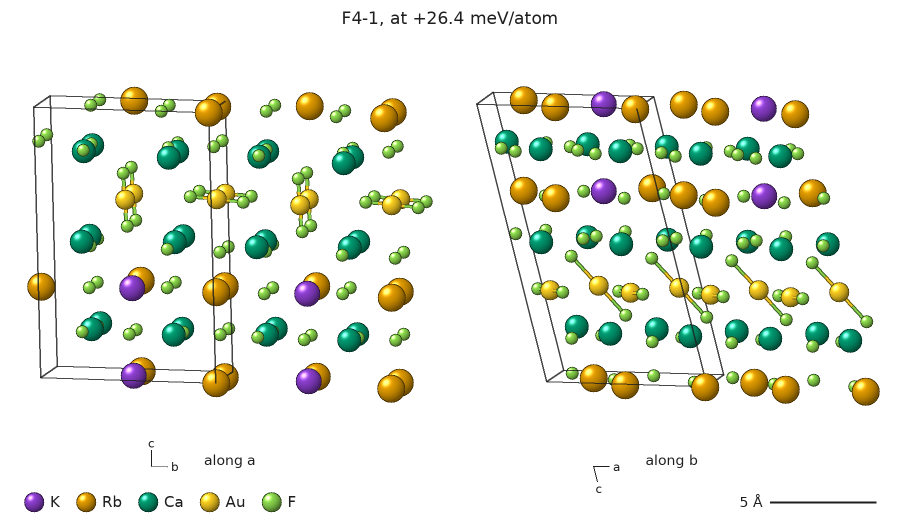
F4-1, at +26.4 meV/atom, seen along a (left) and along b (right), with its conventional cell outlined. The bonds of Rb, K and Ca are left out.

The special quasirandom structure of F4, relaxed:
P1; a 8.750, b 9.623, c 13.631, α 83.2, β 74.0, γ 65.0
K 0.551 0.510 0.338
K 0.385 0.495 0.668
Rb 0.848 0.995 0.335
Rb 0.024 0.003 0.998
Rb 0.331 0.000 0.331
Rb 0.087 0.497 0.337
Rb 0.230 0.499 0.016
Rb 0.185 0.001 0.651
Ca 0.946 0.761 0.831
Ca 0.284 0.750 0.166
Ca 0.540 0.251 0.158
Ca 0.208 0.250 0.834
Ca 0.389 0.246 0.497
Ca 0.133 0.749 0.503
Ca 0.467 0.740 0.836
Ca 0.777 0.743 0.163
Ca 0.029 0.254 0.171
Ca 0.706 0.254 0.831
Ca 0.875 0.251 0.509
Ca 0.641 0.751 0.507
Au 0.754 0.502 0.993
Au 0.662 0.999 0.673
Au 0.492 0.998 0.997
Au 0.929 0.500 0.671
F 0.402 0.715 0.519
F 0.203 0.755 0.836
F 0.528 0.733 0.191
F 0.606 0.308 0.505
F 0.424 0.303 0.848
F 0.805 0.201 0.164
F 0.362 0.000 0.890
F 0.499 0.994 0.484
F 0.263 0.497 0.488
F 0.384 0.497 0.185
F 0.624 0.996 0.103
F 0.065 0.772 0.669
F 0.644 0.348 0.994
F 0.494 0.225 0.325
F 0.060 0.499 0.776
F 0.214 0.747 0.335
F 0.318 0.226 0.667
F 0.356 0.723 0.999
F 0.893 0.756 0.479
F 0.710 0.744 0.833
F 0.014 0.781 0.154
F 0.139 0.241 0.491
F 0.989 0.202 0.816
F 0.281 0.253 0.176
F 0.814 0.005 0.878
F 0.031 0.003 0.484
F 0.798 0.500 0.565
F 0.934 0.503 0.179
F 0.155 0.002 0.182
F 0.543 0.853 0.674
F 0.101 0.273 0.000
F 0.917 0.282 0.342
F 0.590 0.500 0.780
F 0.707 0.743 0.335
F 0.773 0.152 0.671
F 0.870 0.650 0.993
Rb has 9 or 10 F at 2.78–3.38 Å (uncounted ones from 3.42); K has 9 F at 2.68–3.16 Å; Ca has 6 F at 2.13–2.41 Å; Au has 2 F at 2.07–2.08 Å.
Volume 16.66 Å³/atom. Energy +44.4 meV/atom.

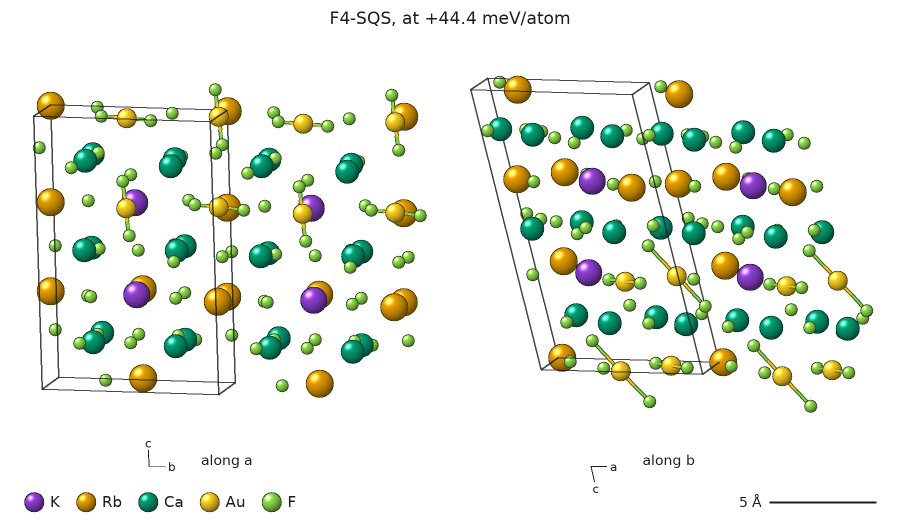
F4-SQS, at +44.4 meV/atom, seen along a (left) and along b (right), with its conventional cell outlined. The bonds of Rb, K and Ca are left out.

## Competing phases

349 phases of these elements were relaxed in the same potential. They are known or predicted structures, some with an element swapped. The lowest mixture of them with the composition KRb3Ca6Au2F18, by shares of the atoms, with formation energies in eV per atom:
0.3000 of CaF2 (Fm-3m), -4.2368
0.0222 of KF (Fm-3m), -2.9164
0.1333 of KAuF4 (I4/mcm), -1.8236
0.0444 of Au (Fm-3m), 0.0000
0.5000 of RbCaF3 (Pnma), -3.7092
The mixture's formation energy is -3.4336 and that of the lowest state of KRb3Ca6Au2F18 is -3.3403 eV per atom, so the crystal lies 93.3 meV/atom above the mixture at 0 K, without zero-point energy. At 0 K in this potential, KRb3Ca6Au2F18 is unstable against decomposition into CaF2, KF, KAuF4, Au and RbCaF3. A competing phase that the list lacks would raise that height.

Other phases, with the space group that each started in, its formation energy in eV per atom and its height in meV per atom above that mixture's plane:
KCaF3 (Pnma) -3.706, +2
KCaF3 (P21/m) -3.706, +2
RbCaF3 (Pm-3m) -3.706, +4
Au (P63/mmc) 0.009, +8
Au (Cmcm) 0.009, +8
RbAuF4 (I4/mcm) -1.814, +10
RbAuF4 (C2/c) -1.814, +10
RbAuF4 (P2/c) -1.814, +10
Rb4Ca3F10 (I4/mmm) -3.604, +12
K5RbF6 (C2/m) -2.903, +14
K4RbF5 (C2/m) -2.901, +16
Rb3Ca2F7 (I4/mmm) -3.561, +16
RbAuF4 (Immm) -1.805, +19
K3RbF4 (Cmmm) -2.896, +21
K2RbF3 (C2/m) -2.892, +25
Rb2CaF4 (I4/mmm) -3.457, +26
KRbF2 (R-3m) -2.883, +34
K4CaF6 (R-3c) -3.240, +36
KCaF3 (Pm-3m) -3.672, +37
K3Ca2F7 (I4/mmm) -3.537, +39
K2CaF4 (I4/mmm) -3.439, +43
CaF2 (Pnma) -4.193, +43
KRb2F3 (Immm) -2.872, +45
KRb3F4 (Cmmm) -2.868, +50
KRb4F5 (Immm) -2.866, +51
KRb5F6 (C2/m) -2.865, +52
Rb4CaF6 (R-3c) -3.222, +56
RbF (Fm-3m) -2.859, +58
KF (Pm-3m) -2.851, +65
K3Rb2F5 (C2/m) -2.848, +69
K2Ca3F8 (C2/m) -3.759, +71
K4Au3F12 (Im-3) -1.863, +82
Rb4Au3F12 (Im-3) -1.846, +99
K2AuF4 (P21/c) -2.053, +100
RbF (Pm-3m) -2.801, +116
KRb2AuF6 (Fm-3m) -2.132, +129
RbAu2F7 (C2/c) -1.455, +150
Rb2AuF6 (C2/m) -1.902, +151
KAu2F7 (C2/c) -1.450, +155
Rb3AuF7 (P4/mbm) -2.047, +164
CaAu2F8 (P4/mcc) -1.919, +165
Rb2AuF6 (Fm-3m) -1.883, +170
CaAu2F8 (I422) -1.904, +181
CaAu2F8 (I-4) -1.893, +191
CaAu2F8 (P21/c) -1.891, +193
CaAuF4 (I4/mcm) -2.490, +196
KAuF5 (P-1) -1.609, +197
Rb3Ca4F12 (Im-3) -3.476, +211
K3Ca4F12 (Im-3) -3.461, +226
Rb3AuF8 (P63mc) -1.922, +247
K4Rb3F8 (C2/m) -2.567, +269
K3Rb4F8 (C2/m) -2.555, +281
Au2F (P1) -0.283, +285
RbAuF6 (R-3m) -1.501, +292
KAuF6 (R-3) -1.496, +297
KAuF6 (R-3m) -1.490, +303
RbAuF6 (R-3) -1.485, +309
KAuF6 (R-3) -1.474, +320
KRb4F6 (R-3c) -2.477, +330
KAu12 (I4/mmm) 0.012, +330
Au3F8 (P21/c) -0.905, +333
K6AuF12 (R-3) -2.034, +345
AuF3 (P6122) -0.931, +346
K2Rb2F5 (Cmce) -2.434, +348
Rb5F6 (C2/m) -2.440, +367
Au2F5 (P-1) -0.847, +369
AuF (Pnma) -0.467, +385
K2F3 (Imma) -2.252, +422
Rb2Au17 (R-3m) -0.004, +431
AuF2 (Cmce) -0.698, +438
AuF2 (P21/c) -0.698, +438
KRbF3 (Imma) -2.233, +442
Rb4CaF5 (I4/m) -2.945, +490
Rb2F3 (Cmc21) -2.183, +491
CaAu2F12 (P1) -1.465, +518
Rb3F5 (Fdd2) -2.092, +522
CaAu2F12 (P-4m2) -1.428, +555
KAu5 (P6/mmm) -0.120, +568
KRbAu10 (Pmmm) -0.105, +583
RbAu5 (P6/mmm) -0.091, +598
CaAu12 (I4/mmm) -0.117, +599
RbCaAu17 (R3m) -0.098, +610
KF2 (C2) -1.854, +658
AuF4 (Fdd2) -0.693, +669
KF2 (I4/mmm) -1.841, +671
RbF2 (I4/mmm) -1.837, +675
AuF5 (P21/c) -0.682, +737
AuF5 (Pnma) -0.672, +747
KF2 (P42/mnm) -1.764, +748
K2RbF6 (C2/m) -1.761, +751
KRb2F6 (Cmmm) -1.738, +774
K2Au7 (R-3m) -0.139, +779
Ca2Au17 (R-3m) -0.194, +786
Rb2Au7 (R-3m) -0.091, +828
KCaAu10 (Pmmm) -0.234, +885
KAu3 (R-3m) -0.145, +888
RbCaAu10 (Pmmm) -0.218, +902
KF3 (Pnma) -1.406, +904
K2RbAu9 (R-3m) -0.127, +906
KF3 (P212121) -1.395, +915
RbF3 (P212121) -1.395, +916
KF3 (P212121) -1.394, +916
RbF3 (P21) -1.394, +916
KF3 (P212121) -1.387, +922
KRbF6 (C2/m) -1.374, +936
RbAu3 (C2/m) -0.087, +946
AuF6 (R-3) -0.479, +981
Au2F13 (P-1) -0.470, +1006
RbF3 (P212121) -1.298, +1012
CaAu6 (C2/c) -0.308, +1021
RbF4 (P1) -1.087, +1102
KRb2Au7 (Cmmm) -0.137, +1102
Rb3Au7 (Cmmm) -0.133, +1107
K3Au7 (Cmmm) -0.127, +1112
RbF3 (Cmcm) -1.198, +1112
KRb2Au7 (Amm2) -0.127, +1113
K2RbAu7 (Cmmm) -0.121, +1118
RbF4 (P4/mbm) -1.061, +1128
CaAu5 (F-43m) -0.362, +1188
KAu2 (P63/mmc) -0.182, +1195
KAu2 (Fd-3m) -0.178, +1199
CaAu5 (P6/mmm) -0.352, +1199
K3RbAu8 (P3m1) -0.162, +1215
RbF5 (C2/c) -0.881, +1227
KF5 (I41/amd) -0.880, +1227
RbAu2 (P63/mmc) -0.111, +1266
RbAu2 (C2/m) -0.071, +1306
Rb2F13 (P-1) -0.693, +1334
K2Au3 (Cmce) -0.183, +1469
K2Au3 (Immm) -0.181, +1471
KRbAu3 (Imm2) -0.165, +1487
Rb2Au3 (Immm) -0.158, +1495
Rb2Au3 (Cmce) -0.155, +1498
Rb6Au3F2 (I4/mmm) -1.064, +1500
Ca2Au7 (Cmcm) -0.480, +1588
K3Au4 (Cmcm) -0.146, +1624
Rb3Au4 (Cmcm) -0.132, +1639
F2 (C2/c) 0.000, +1703
F2 (Cmce) 0.001, +1704
F2 (C2/m) 0.002, +1705
Rb4Au2F (I4/mmm) -0.856, +1748
Rb5Au6 (Cmmm) -0.100, +1778
Rb6Au4F (P4/mnc) -0.607, +1802
CaAu3 (Pmmn) -0.473, +1853
CaAu3 (P63/mmc) -0.458, +1868
CaAu3 (I4/mmm) -0.450, +1877
Rb8Au6F (R-3) -0.436, +1881
KAu (P63/mmc) -0.145, +1920
RbAu (P63/mmc) -0.141, +1925
RbAu (Cmcm) -0.134, +1932
KAu (Cmcm) -0.133, +1932
KRbAu2 (Amm2) -0.129, +1936
RbAu (Pm-3m) -0.123, +1943
KRb4Au5 (P4/mmm) -0.120, +1946
KRb5Au6 (Immm) -0.119, +1947
KRb3Au4 (Pmmm) -0.117, +1949
K4RbAu5 (P4/mmm) -0.114, +1952
KAu (Pm-3m) -0.113, +1952
K3RbAu4 (R-3m) -0.110, +1955
KRbAu2 (Fm-3m) -0.109, +1957
K6Au5 (Immm) -0.105, +2147
K3Rb2Au4 (P21/c) -0.141, +2154
K5Au4 (P21/c) -0.130, +2164
Rb5Au4 (P21/c) -0.128, +2168
K5Au4 (C2/m) -0.126, +2168
Rb5Au4 (C2/m) -0.117, +2179
Rb6Au5 (C2/m) -0.052, +2202
K4RbAu4 (P42/n) -0.062, +2233
K4Au3 (P-3) -0.108, +2252
K2Rb2Au3 (Cmmm) -0.098, +2263
Rb4Au3 (R-3m) -0.091, +2270
KRb3Au3 (R-3m) -0.082, +2279
KRb7Au6 (R3) -0.078, +2284
K2Rb5Au5 (R-3m) -0.078, +2332
K7Au5 (I4mm) -0.076, +2333
K3Au2 (C2/c) -0.126, +2352
K3Au2 (Immm) -0.117, +2361
Rb7Au5 (C2/m) -0.048, +2362
KRb2Au2 (Immm) -0.110, +2369
K2RbAu2 (Immm) -0.109, +2370
K3Rb3Au4 (Amm2) -0.099, +2379
Rb3Au2 (I4/mmm) -0.090, +2389
K8RbAu6 (R-3) -0.078, +2400
KRb8Au6 (R-3) -0.072, +2407
K3CaAu4 (P4/mmm) -0.257, +2455
K5Au3 (P4/ncc) -0.113, +2468
Rb5Au3 (P4/ncc) -0.103, +2480
CaAu2 (Imma) -0.617, +2485
K5Rb5Au6 (Amm2) -0.082, +2500
K3Rb2Au3 (P63/mcm) -0.081, +2501
K2Rb3Au3 (P63/mcm) -0.081, +2501
KRb4Au3 (Pmm2) -0.078, +2505
CaAu2 (P6/mmm) -0.595, +2507
Rb8Au5 (C2/m) -0.035, +2508
K4RbAu3 (Cmmm) -0.061, +2521
CaAu2 (I4/mmm) -0.558, +2544
K4Rb3Au4 (Immm) -0.057, +2572
K7Au4 (P-6m2) -0.054, +2575
K2Rb5Au4 (C2/m) -0.049, +2580
Rb7Au4 (P-6m2) -0.041, +2589
KRb8Au5 (C2/m) -0.036, +2620
K12RbAu7 (R-3) -0.061, +2624
KRb12Au7 (R-3) -0.057, +2630
K3RbAu2 (C2/m) -0.089, +2664
K2Au (C2/m) -0.088, +2665
KRb3Au2 (C2/m) -0.084, +2671
KRbAu (Cmcm) -0.066, +2688
Rb2Au (I4/mmm) -0.067, +2688
K2Au (I4/mcm) -0.061, +2692
Rb2Au (I4/mcm) -0.047, +2708
KRb12Au6 (Im-3) -0.053, +2774
K12RbAu6 (Im-3) -0.040, +2786
K4Rb5Au4 (I4/m) -0.041, +2819
KRb8Au4 (C2/m) -0.023, +2838
Ca3Au5 (P-62m) -0.647, +2842
K4Rb3Au3 (I-43d) -0.048, +2843
K5Rb2Au3 (Cmc21) -0.048, +2844
K7Au3 (P63mc) -0.046, +2845
Rb7Au3 (P63mc) -0.040, +2853
KRb6Au3 (P21/m) -0.027, +2865
K11RbAu5 (C2/m) -0.036, +2880
KRb11Au5 (C2/m) -0.028, +2889
K5Au2 (C2/c) -0.060, +2890
Rb5Au2 (C2/c) -0.050, +2902
K3Rb2Au2 (C2/m) -0.047, +2903
K2Rb3Au2 (C2/m) -0.046, +2905
K4RbAu2 (P21/m) -0.043, +2908
KRb4Au2 (R-3m) -0.029, +2922
K12RbAu5 (Immm) -0.040, +2943
KCaAu2 (P4/mmm) -0.413, +2946
RbCaAu2 (P4/mmm) -0.400, +2959
K8Au3 (Pm-3m) -0.025, +2978
KRb7Au3 (Cm) -0.026, +2979
K3Au (Cmcm) -0.053, +3044
K2RbAu (Cmcm) -0.049, +3049
KRb2Au (Cmcm) -0.046, +3053
Rb3Au (Cmcm) -0.045, +3055
Ca2Au3 (Immm) -0.662, +3060
KRb5Au2 (Immm) -0.029, +3070
Ca7Au10 (Cmce) -0.671, +3161
K4Rb3Au2 (C2/c) -0.032, +3181
K3RbAu (P-1) -0.040, +3264
K4Au (Ibam) -0.027, +3277
Rb4Au (Cmmm) -0.023, +3283
KRb3Au (Cm) -0.018, +3287
KCa2Au3 (P4/mmm) -0.497, +3293
RbCa2Au3 (P4/mmm) -0.486, +3304
K7RbAu2 (Cmmm) 0.000, +3304
KRb7Au2 (Cmmm) 0.000, +3305
Ca3Au4 (R-3) -0.673, +3314
K9Au2 (P21/c) -0.017, +3362
K8RbAu2 (C2/m) -0.002, +3377
K4RbAu (C2/m) -0.023, +3420
K5Au (Pmma) -0.017, +3424
K7Rb3Au2 (Cmmm) -0.008, +3434
K8Rb3Au2 (P2/m) -0.019, +3476
K3Rb3Au (R-3) -0.014, +3528
KCa4Au5 (P4/mmm) -0.570, +3565
Rb13Au2 (P-1) -0.015, +3566
RbCa4Au5 (P4/mmm) -0.562, +3573
K13Au2 (P-1) -0.005, +3574
K2Rb6Au (Fm-3m) -0.013, +3660
K14RbAu (Amm2) 0.022, +3894
CaAu (Pnma) -0.716, +3936
CaAu (P21/m) -0.716, +3936
CaAu (P21/m) -0.716, +3937
CaAu (Cmcm) -0.715, +3937
K (Fm-3m) 0.000, +4130
K (R-3m) 0.001, +4131
K (P63/mmc) 0.001, +4131
Rb (Fm-3m) 0.000, +4132
Rb (I4/mmm) 0.000, +4133
K (Im-3m) 0.003, +4133
Rb (Im-3m) 0.001, +4133
Rb (P-1) 0.001, +4133
Ca6Au5 (Immm) -0.624, +4452
Ca5Au4 (P21/c) -0.669, +4501
Ca5Au4 (Pnma) -0.669, +4501
Ca4Au3 (R-3m) -0.594, +4723
Ca3Au2 (R-3) -0.633, +4950
Ca5Au3 (I4/mcm) -0.603, +5212
Ca2Au (Pnma) -0.542, +5662
Ca2Au (Pnma) -0.485, +5718
Ca7Au3 (Pnma) -0.503, +6010
Ca7Au3 (Pbca) -0.499, +6015
Ca7Au3 (P63mc) -0.494, +6020
Ca5Au2 (C2/c) -0.485, +6162
Ca3Au (Pnma) -0.424, +6554
Ca5Au (Pnma) -0.279, +7475
Ca (Fm-3m) 0.000, +9305
Ca (P63/mmc) 0.002, +9307
Ca (Im-3m) 0.017, +9321

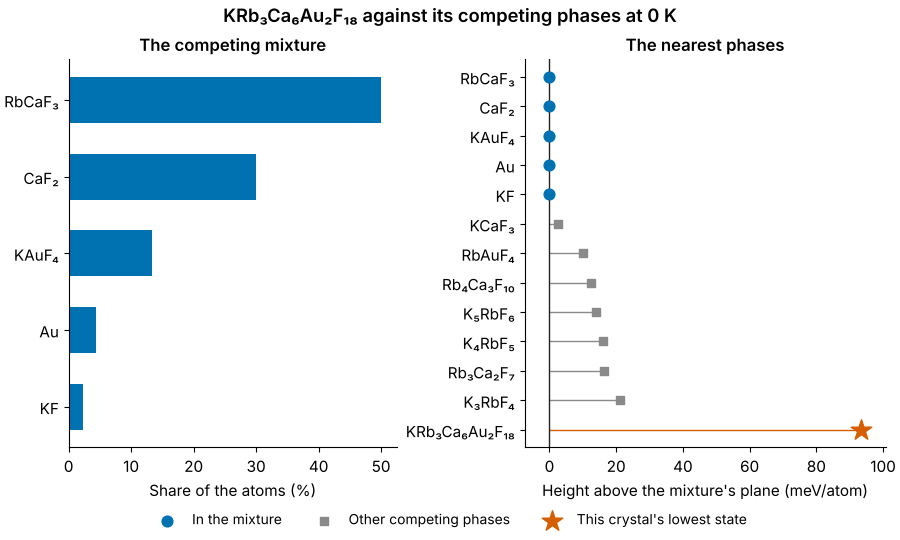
At 0 K the lowest state of KRb3Ca6Au2F18 lies 93.3 meV/atom above the lowest mixture of the competing phases that were tried, which by shares of the atoms is 50% RbCaF3, 30% CaF2, 13% KAuF4, 4.4% Au and 2.2% KF. On the right, the lowest form of each nearby phase is set against a plane through the mixture's energies.

## The polymorphs against temperature

A polymorph is one ordered structure, or one framework with all its orderings, and states of nearly the same structure count as one. Its free energy is its static energy, with the free energy of its own orderings if it has any, plus harmonic vibrations, which for a framework are interpolated between those of up to three orderings. The symmetry copies of a framework's lowest ordering don't count as entropy in it, though some may remain where its symmetry wasn't found. Polymorphs don't mix: at each temperature the crystal takes the one of lowest free energy. The harmonic estimate flatters floppy frameworks, above all when hot, and knows nothing of melting. Orderings are worked out for only a few frameworks at most, so any other polymorph has no entropy of mixing, and its free energy is an upper bound.

The polymorphs in order of free energy at 300 K, with the space group (at a tolerance of its own, so it can differ from the other tables') and the volume in Å³/atom of the lowest state, and the energy in meV per atom above the products: static, and then the free energy at 100, 300, 600 and 900 K:
F1, P1, 16.21: +93.3; +94.2, +96.0, +98.4, +100.8 (orderings of one framework)
S5, Pm, 16.35: +93.7; +95.0, +97.9, +102.5, +107.0
S23, Pm, 16.27: +94.9; +95.9, +98.4, +102.3, +105.3 (orderings of one framework, which takes in F2)
S20, Pm, 16.27: +94.8; +96.0, +98.9, +103.3, +107.7
F3, P1, 16.13: +99.4; +100.2, +101.9, +103.7, +105.3 (orderings of one framework)
F3-16, P1, 16.10: +100.5; +101.3, +103.7, +107.4, +111.0 (vibrations borrowed from the most alike state)
S86, P1, 16.12: +100.2; +101.3, +104.2, +108.5, +112.7
S109, P1, 16.32: +101.2; +102.0, +104.2, +107.5, +110.8
S106, Cm, 16.18: +101.1; +102.1, +104.6, +108.5, +112.3
S112, P1, 16.27: +101.3; +102.3, +104.9, +108.6, +112.2
S121, P1, 16.18: +101.5; +102.5, +105.2, +109.1, +112.8
S122, Cm, 16.21: +101.5; +102.6, +105.3, +109.4, +113.5
S578, P1, 16.59: +113.4; +111.8, +110.5, +104.1, +96.2 (orderings of one framework, which takes in F4; soft modes, so its free energy is rough)
S1015, P1, 16.90: +118.5; +116.5, +114.2, +110.4, +106.5 (soft modes, so its free energy is rough)
S1829, P1, 17.54: +127.2; +128.0, +130.4, +133.9, +137.4 (vibrations borrowed from the most alike state)

Would KRb3Ca6Au2F18 split into other compounds? At each temperature in K, its lowest polymorph, that polymorph's free energy in meV per atom above the products', so that it splits where this is positive, and the reaction:
0 (static): S1, +93.3; 3 KRb3Ca6Au2F18 → 9 CaF2 + KF + 2 KAuF4 + 4 Au + 9 RbCaF3
100: F1, +94.2; 3 KRb3Ca6Au2F18 → 8 CaF2 + 2 KAuF4 + 4 Au + KCaF3 + 9 RbCaF3
200: F1, +95.1; 3 KRb3Ca6Au2F18 → 8 CaF2 + 2 KAuF4 + 4 Au + KCaF3 + 9 RbCaF3
300: F1, +96.0; 3 KRb3Ca6Au2F18 → 8 CaF2 + 2 KAuF4 + 4 Au + KCaF3 + 9 RbCaF3
450: F1, +97.2; 3 KRb3Ca6Au2F18 → 8 CaF2 + 2 KAuF4 + 4 Au + KCaF3 + 9 RbCaF3
600: F1, +98.4; 3 KRb3Ca6Au2F18 → 8 CaF2 + 2 KAuF4 + 4 Au + KCaF3 + 9 RbCaF3
750: F1, +99.7; 3 KRb3Ca6Au2F18 → 8 CaF2 + 2 KAuF4 + 4 Au + KCaF3 + 9 RbCaF3
900: S578, +96.2; 3 KRb3Ca6Au2F18 → 8 CaF2 + 2 KAuF4 + 4 Au + KCaF3 + 9 RbCaF3

In this potential, at 100, 200, 300, 450, 600, 750 and 900 K KRb3Ca6Au2F18 is unstable, and would split into Au, CaF2, KAuF4, KCaF3 and RbCaF3. The products are the lowest mixture of the competing phases at each temperature, as ordered harmonic solids or ideal gases at 1 bar. There are no liquids, so a temperature at which a gas appears is rough. They form no solid solutions, which flatters a hot crystal. Nothing here says how fast it would split. Among the products at 0 K, RbCaF3 came from a known structure with an element swapped. At 300 K, the form of RbCaF3 that is used had over 1% of imaginary modes in a small supercell, so the products' free energy is rough.

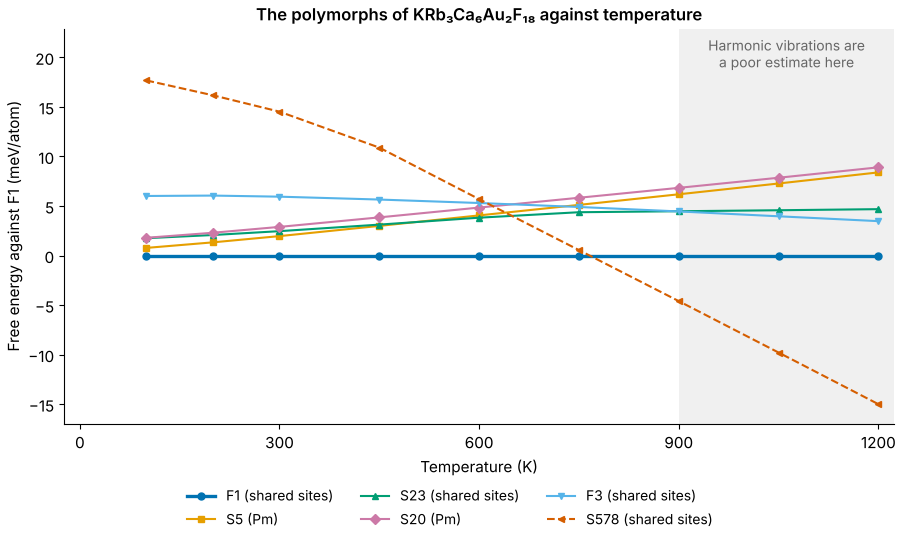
The free energies of the 6 polymorphs that come nearest to the lowest at some temperature up to 900 K, each with harmonic vibrations and any orderings of its own. The lowest is F1 from 100 to 750 K and S578 at 900 K. The next is S5 at 300 K, 2.0 meV/atom higher, and F1 at 900 K, 4.6 meV/atom higher. Dashed lines are rough: S578 owes much to soft modes, where the harmonic estimate is poor.

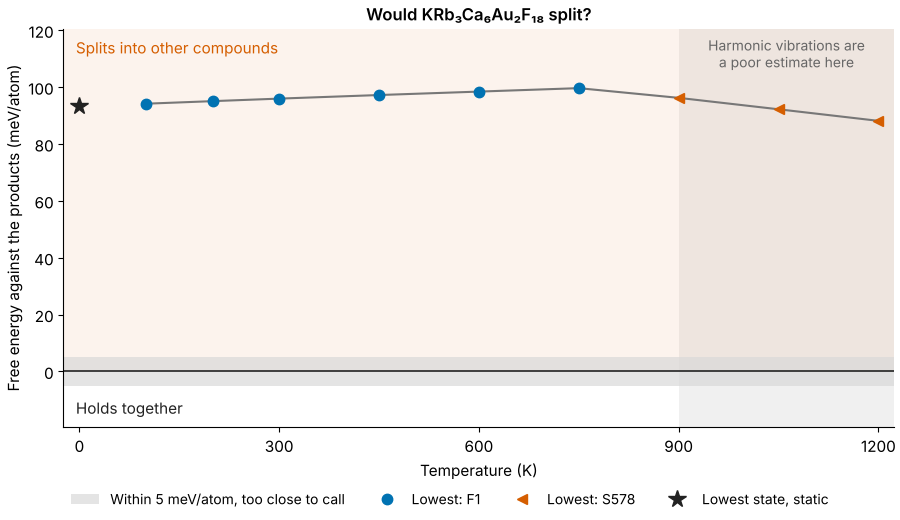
The free energy of the lowest polymorph against the lowest products at each temperature, in the learned potential with harmonic vibrations on both sides. It lies at +96.0 meV/atom at 300 K and +96.2 at 900 K. S578 owes much to soft modes, where the harmonic estimate is poor. The products are Au, CaF2, KAuF4, KCaF3 and RbCaF3 at 300 K, and the same at 900 K. They form no solid solutions, and nothing is allowed to melt.
